# Inelastic neutron scattering: GdHoScSnBr11, polymorph S354

The nominal charges in GdHoScSnBr11 are Gd +3, Ho +3, Sc +3, Sn +2 and Br -1.

The phonons here are calculated in the learned interatomic potential that was used for the structure search.

A neutron that creates a phonon loses that phonon's energy, so the scattering at each momentum transfer Q maps the spectrum. For one mode of angular frequency ω and eigenvector e, the strength is |Σ b·exp(−Q·U·Q/2)·(Q·e)/√m|²·(n + 1)·ħ/(2ω). Σ runs over the primitive cell's N atoms, b is the natural element's coherent scattering length in pymatgen's table, U the atom's mean square displacement, m its mass and n the mode's occupation. The dynamical matrix is taken at Q with the atoms' positions in its phases, so e already holds the phase factor through which the atoms interfere. S(Q, E) is the sum of the strengths in an energy bin, averaged over the directions of Q, and divided by N and by the bin's width. Modes under 0.1 THz are left out.

## Polymorph S354

The phonons are the learned potential's, from a supercell of 1380 atoms. In each of 40 shells of Q, 0.25 1/Å thick, 100 vectors were drawn at random. The table gives S(Q, E) in thousandths of fm² per meV and atom, averaged over ranges of Q in 1/Å. Empty rows are skipped. Below the optical modes the scattering comes from few of the vectors, and is the least sure. Warming fills the low modes, but its thermal factor also weakens every one-phonon line, so the warm spectrum can lie under the cold one at high energies.

| Energy (meV) | 20 K, Q 0 to 2 | 20 K, Q 2 to 4 | 20 K, Q 4 to 6 | 20 K, Q 6 to 8 | 20 K, Q 8 to 10 | 300 K, Q 2 to 10 |
| --- | --- | --- | --- | --- | --- | --- |
| 0.0 to 1.0 | 1.1 | 19.0 | 89.4 | 153.8 | 107.1 | 538.4 |
| 1.0 to 1.9 | 2.9 | 61.4 | 133.5 | 291.8 | 380.3 | 905.5 |
| 1.9 to 2.9 | 6.6 | 88.1 | 236.2 | 423.0 | 614.4 | 1030.8 |
| 2.9 to 3.8 | 7.6 | 97.1 | 259.5 | 444.1 | 666.7 | 914.0 |
| 3.8 to 4.8 | 8.2 | 93.0 | 238.0 | 401.2 | 602.6 | 717.5 |
| 4.8 to 5.8 | 8.3 | 89.7 | 219.2 | 379.9 | 570.2 | 561.3 |
| 5.8 to 6.7 | 6.9 | 82.4 | 212.3 | 369.9 | 532.2 | 499.8 |
| 6.7 to 7.7 | 6.6 | 71.3 | 189.7 | 353.7 | 508.5 | 406.5 |
| 7.7 to 8.6 | 6.7 | 74.7 | 193.6 | 323.8 | 498.6 | 372.6 |
| 8.6 to 9.6 | 5.5 | 57.7 | 145.3 | 271.0 | 398.5 | 279.8 |
| 9.6 to 10.6 | 5.0 | 44.9 | 116.9 | 209.6 | 312.7 | 216.2 |
| 10.6 to 11.5 | 6.0 | 50.1 | 134.4 | 239.4 | 372.6 | 237.7 |
| 11.5 to 12.5 | 5.1 | 46.1 | 118.9 | 213.7 | 317.4 | 195.5 |
| 12.5 to 13.4 | 4.9 | 45.9 | 122.2 | 212.3 | 307.3 | 185.0 |
| 13.4 to 14.4 | 4.4 | 35.2 | 91.2 | 165.7 | 246.1 | 136.1 |
| 14.4 to 15.4 | 5.7 | 40.3 | 108.6 | 196.5 | 305.3 | 157.3 |
| 15.4 to 16.3 | 5.4 | 36.6 | 93.1 | 169.8 | 257.8 | 129.3 |
| 16.3 to 17.3 | 7.6 | 44.6 | 116.5 | 203.8 | 321.6 | 151.8 |
| 17.3 to 18.2 | 6.9 | 38.7 | 98.8 | 178.0 | 284.2 | 128.8 |
| 18.2 to 19.2 | 3.1 | 17.7 | 42.4 | 80.7 | 120.6 | 52.1 |
| 19.2 to 20.2 | 3.9 | 20.0 | 47.5 | 89.9 | 126.2 | 59.0 |
| 20.2 to 21.1 | 3.8 | 20.1 | 52.0 | 93.1 | 138.6 | 63.3 |
| 21.1 to 22.1 | 3.0 | 14.3 | 35.1 | 68.9 | 102.4 | 44.7 |
| 22.1 to 23.0 | 3.7 | 18.0 | 50.6 | 92.9 | 137.5 | 57.8 |
| 23.0 to 24.0 | 0.9 | 3.2 | 10.2 | 17.4 | 26.8 | 11.0 |
| 24.0 to 25.0 | 0.0 | 0.1 | 0.1 | 0.1 | 0.4 | 0.1 |
| 30.7 to 31.7 | 5.8 | 33.3 | 79.1 | 151.8 | 224.1 | 76.3 |
| 31.7 to 32.6 | 6.0 | 30.9 | 82.8 | 158.5 | 238.0 | 79.4 |
| 32.6 to 33.6 | 1.5 | 7.7 | 22.0 | 37.4 | 58.6 | 18.9 |
| 34.6 to 35.5 | 3.8 | 20.0 | 55.1 | 104.9 | 153.5 | 49.7 |
| 35.5 to 36.5 | 2.0 | 9.3 | 27.2 | 50.5 | 80.6 | 24.9 |
| 36.5 to 37.4 | 0.5 | 2.7 | 5.0 | 8.8 | 16.9 | 5.1 |

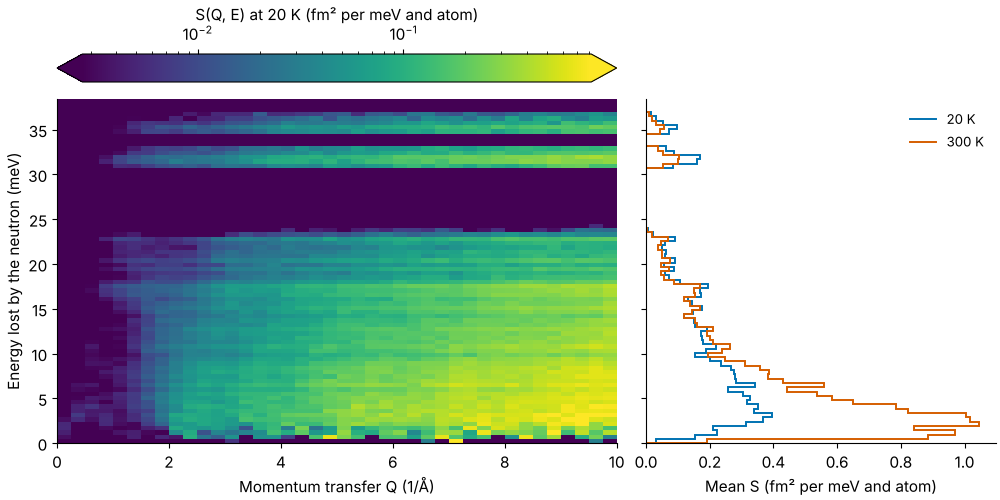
The coherent one-phonon scattering by a powder of S354 at 20 K (left, on a logarithmic scale), and its mean over Q from 2 to 10 1/Å at two temperatures (right). The speckle comes from sampling 100 vectors in each shell of Q.

These are the peaks of the mean spectrum at 20 K. A peak is a bin, 0.48 meV wide, that stands over three combined standard errors above the dip between it and any higher one. The search starts after the first bin that lies wholly above 0.1 THz, and at most the ten highest are listed.

| Energy (meV) | THz | S (fm² per meV and atom) | Standard error of S over ten batches of directions |
| --- | --- | --- | --- |
| 3.1 | 0.75 | 0.3954 | ±0.0118 |
| 6.5 | 1.57 | 0.3408 | ±0.0072 |
| 10.8 | 2.61 | 0.2183 | ±0.0035 |
| 12.7 | 3.08 | 0.1900 | ±0.0037 |
| 15.1 | 3.66 | 0.1764 | ±0.0029 |
| 17.5 | 4.24 | 0.1933 | ±0.0027 |
| 20.4 | 4.93 | 0.0915 | ±0.0026 |
| 22.8 | 5.51 | 0.0899 | ±0.0019 |
| 31.9 | 7.72 | 0.1688 | ±0.0029 |
| 35.3 | 8.53 | 0.0961 | ±0.0013 |

## Limits

As a test, six supercells were drawn from the harmonic phonons' own distribution of displacements, with zero-point motion. This is the rms force that the harmonic constants miss in them, as a share of the whole, at the first of 100, 300 and 600 K where it passes 40%. The test's supercell is smaller than the phonons', and has harmonic constants of its own. A large share need not shift an element's mean frequency much.

| T (K) | All atoms of S354 | Sc | Br | Sn | Gd | Ho |
| --- | --- | --- | --- | --- | --- | --- |
| 600 | 57% | 39% | 56% | 69% | 47% | 67% |

The bars cover the sampling alone. Incoherent scattering, absorption, scattering by several phonons and the modes' widths are left out, as is which Q and E an instrument can reach. In S354 57% of the rms force at 600 K isn't harmonic, so its values at that temperature and above are rough. No separate long-range electric term is added to the phonons, so the splitting of longitudinal from transverse optical modes is missing at Γ and rough near it. Neutrons are strongly absorbed by natural Gd, and that absorption is left out. The potential has no spins, and magnetic scattering is left out. The scattering length of Gd is complex and depends on energy, and one real number is used for it.
